# The statistical mechanics of Na5SbO

The nominal charges in Na5SbO are Na +1, Sb -3 and O -2. This works out the orderings within each of its polymorphs, which polymorph is lowest at each temperature, and whether it would split into other compounds. These energies come from a learned interatomic potential, not from DFT, and are for static structures at zero pressure. Heights are in meV per atom above the lowest state that the search found. A structure is given by its space group, its conventional cell in Å and degrees, and one atom of each site, with its Wyckoff position and fractional coordinates. Wave vectors and meshes refer to the primitive cell that was calculated, which isn't always the one printed. An atom's neighbours are those within 1.2 times the distance of its nearest, with each distance scaled by the two atoms' covalent radii, and any within the sum of those radii.

## Exchanges

The energy in eV to exchange two atoms and relax, from the cheapest to the dearest exchange tried:
In S1, in a cell of 56 atoms: O with Sb, 2.02 to 4.68.
In S2, in a cell of 28 atoms: O with Sb, 1.17 to 2.97.
In S3, in a cell of 56 atoms: O with Sb, 1.71 to 4.77.
In S4, in a cell of 56 atoms: O with Sb, 1.96 to 4.47.
In S5, in a cell of 56 atoms: O with Sb, 2.94 to 3.95.
In S6, in a cell of 28 atoms: O with Sb, 1.65 to 2.56.
In S7, in a cell of 56 atoms: O with Sb, 2.88 to 4.61.
In S8, in a cell of 56 atoms: O with Sb, 3.00 to 4.01.
In S9, in a cell of 56 atoms: O with Sb, 2.77 to 4.17.
In S10, in a cell of 56 atoms: O with Sb, 2.83 to 4.19.
In S11, in a cell of 56 atoms: O with Sb, 2.82 to 4.19.
In S12, in a cell of 56 atoms: O with Sb, 2.77 to 4.49.

## Competing phases

80 phases of these elements were relaxed in the same potential. They are known or predicted structures, some with an element swapped. The lowest mixture of them with the composition Na5SbO, by shares of the atoms, with formation energies in eV per atom:
0.4286 of Na2O (Fm-3m), -1.3988
0.5714 of Na3Sb (P63cm), -0.5376
The mixture's formation energy is -0.9067 and that of the lowest state of Na5SbO is -0.8912 eV per atom, so the crystal lies 15.5 meV/atom above the mixture at 0 K, without zero-point energy. At 0 K in this potential, Na5SbO is unstable against decomposition into Na2O and Na3Sb. A competing phase that the list lacks would raise that height.

Other phases, with the space group that each started in, its formation energy in eV per atom and its height in meV per atom above that mixture's plane, which isn't unique, as the mixture has fewer phases than elements:
Na (I-43d) 0.000, 0
Na (P63/mmc) 0.000, 0
Na3Sb (P63/mmc) -0.537, 0
Na3Sb (Fm-3m) -0.512, +25
Na2O (P42/mnm) -1.335, +64
Na2O (Pnnm) -1.335, +64
Na6O (P63/m) -0.530, +70
Na27Sb10 (C2/m) -0.490, +92
Na2Sb (P-62c) -0.488, +229
Na2Sb (P63/mmc) -0.469, +248
Na2Sb (P-62m) -0.467, +250
Na7SbO6 (P1) -1.660, +292
Na7SbO6 (R3) -1.629, +323
Na5SbO5 (C2/c) -1.756, +347
Na5SbO5 (C2) -1.742, +361
Na5SbO5 (C2/m) -1.740, +363
Na3SbO3 (I-43m) -1.737, +369
Na3SbO3 (P213) -1.668, +438
Na3Sb2 (Immm) -0.419, +441
Na3SbO4 (P2/c) -1.878, +489
Na5Sb4 (C2/m) -0.414, +541
Na4Sb2O5 (P-1) -1.707, +592
NaSb (P21/c) -0.403, +672
NaSb (P212121) -0.388, +688
NaSb (P4/mmm) -0.374, +701
NaO (P-62m) -1.256, +842
NaO (Immm) -1.248, +850
NaO (Cmce) -1.245, +853
NaO (P63/mmc) -1.242, +856
NaSbO2 (C2/c) -1.659, +977
NaSbO2 (Pbca) -1.656, +980
NaSbO3 (R-3) -1.843, +1105
NaSbO3 (Fd-3m) -1.802, +1146
NaSbO3 (Pnna) -1.800, +1147
NaSbO3 (Pnma) -1.786, +1162
NaSb2 (C2/m) -0.254, +1179
Na2Sb4O7 (C2/c) -1.596, +1325
Na2Sb4O11 (R-3c) -1.696, +1525
Na2O3 (I-43d) -0.929, +1588
Na2Sb4O11 (C2) -1.628, +1593
NaSb5O8 (P-1) -1.522, +1644
NaSb3O8 (C2/c) -1.658, +1677
NaSb3O8 (P21/c) -1.645, +1690
NaSb3O8 (P21/c) -1.641, +1694
NaSb5 (Pnma) -0.046, +1746
NaSb3O8 (Ibam) -1.569, +1766
NaSb5O13 (Cmcm) -1.603, +1834
Sb2O3 (Fd-3m) -1.452, +1926
Sb2O3 (Pccn) -1.446, +1932
SbO2 (C2/c) -1.560, +1954
Sb2O3 (P21/c) -1.424, +1954
SbO2 (Pna21) -1.556, +1959
Sb2O3 (P212121) -1.416, +1962
SbO2 (Pnna) -1.551, +1963
NaO2 (Pnnm) -0.833, +1964
NaO2 (Pa-3) -0.829, +1969
NaO2 (P21/c) -0.815, +1982
NaO2 (Pbca) -0.808, +1989
Sb4O7 (P-1) -1.462, +1990
Sb6O13 (P21/m) -1.457, +2093
Sb6O13 (Imm2) -1.457, +2094
Sb2O5 (C2/c) -1.472, +2140
Sb (R-3m) 0.000, +2150
Sb (Pm-3m) 0.044, +2194
Sb (Pmma) 0.044, +2194
Sb3O8 (P2/c) -1.245, +2393
NaO3 (Imm2) -0.576, +2572
NaO4 (P4/mbm) -0.424, +2933
Na2O9 (P21/c) -0.393, +3040
NaO8 (Cm) -0.184, +3546
NaO8 (C2/m) -0.173, +3557
NaO8 (C2) -0.173, +3557
O2 (C2/m) 0.000, +4196
O2 (P41212) 0.003, +4199

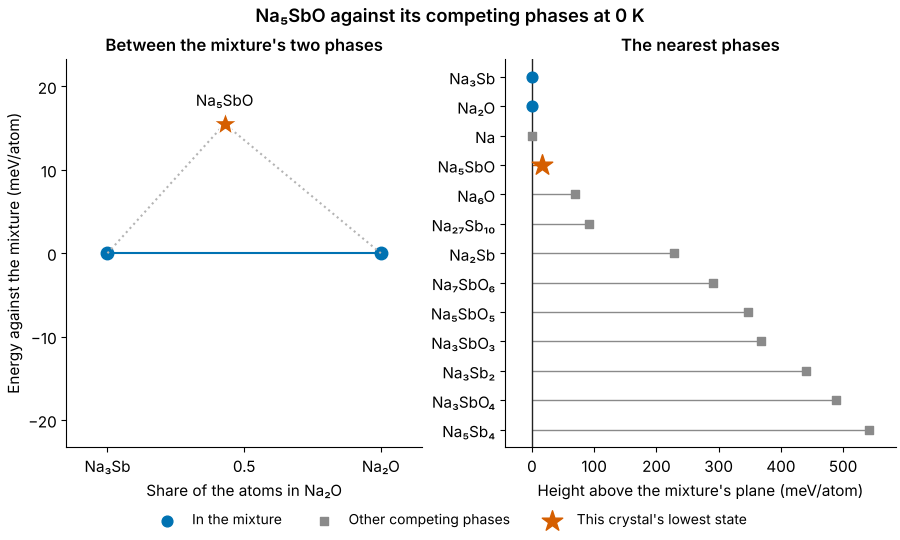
At 0 K the lowest state of Na5SbO lies 15.5 meV/atom above the lowest mixture of the competing phases that were tried, which by shares of the atoms is 57% Na3Sb and 43% Na2O. On the right, the lowest form of each nearby phase is set against a plane through the mixture's energies. With fewer phases than elements that plane isn't unique, so the other phases' heights depend on its choice.

## The polymorphs against temperature

A polymorph is one ordered structure, or one framework with all its orderings, and states of nearly the same structure count as one. Its free energy is its static energy, with the free energy of its own orderings if it has any, plus harmonic vibrations, which for a framework are interpolated between those of up to three orderings. The symmetry copies of a framework's lowest ordering don't count as entropy in it. Polymorphs don't mix: at each temperature the crystal takes the one of lowest free energy. The harmonic estimate flatters floppy frameworks, above all when hot, and knows nothing of melting. Orderings are worked out for only a few frameworks at most, so any other polymorph has no entropy of mixing, and its free energy is an upper bound.

The polymorphs in order of free energy at 300 K, with the space group (at a tolerance of its own, so it can differ from the other tables') and the volume in Å³/atom of the lowest state, and the energy in meV per atom above the products: static, and then the free energy at 100, 300, 600 and 900 K:
S1, Pnma, 21.41: +15.5; +15.5, +15.7, +15.9, +16.1
S2, C2/m, 21.49: +15.9; +15.9, +16.1, +16.2, +16.4
S3, C2/m, 21.45: +17.7; +17.6, +17.6, +17.6, +17.5
S6, P21/m, 21.45: +18.6; +18.4, +18.3, +18.1, +17.9
S4, Pm, 21.45: +18.4; +18.4, +18.5, +18.6, +18.7
S5, P21/c, 21.66: +18.5; +18.4, +18.6, +18.9, +19.1
S12, Ima2, 21.46: +19.2; +19.0, +18.9, +18.7, +18.5
S8, P21/c, 21.47: +18.7; +18.7, +19.0, +19.4, +19.7
S7, Pnma, 21.39: +18.7; +18.8, +19.6, +20.5, +21.5
S13, P21, 21.51: +19.7; +19.7, +20.0, +20.4, +20.8
S15, Cmc21, 21.41: +20.8; +20.7, +21.0, +21.4, +21.7
S19, Cm, 21.53: +21.8; +21.5, +21.2, +20.7, +20.1
S14, Pnma, 21.53: +20.5; +20.6, +21.3, +22.2, +23.1
S23, Pbcm, 21.54: +22.3; +21.8, +21.4, +20.5, +19.7
S18, Pm, 21.59: +21.8; +21.6, +21.6, +21.5, +21.4
S26, C2, 21.47: +23.6; +23.1, +22.4, +21.4, +20.3
S38, P-1, 21.38: +27.5; +26.9, +26.2, +24.9, +23.7
S58, P1, 21.91: +32.5; +31.5, +30.1, +27.9, +25.7
S77, P1, 22.02: +36.4; +35.5, +33.4, +30.1, +26.9
S85, P-1, 22.60: +37.3; +36.4, +34.1, +30.7, +27.4
S114, P1, 21.27: +41.4; +40.9, +40.3, +39.3, +38.2
S162, P212121, 22.36: +46.8; +45.3, +41.3, +35.4, +29.7 (soft modes, so its free energy is rough)
S135, P21/c, 24.18: +44.0; +43.6, +42.1, +40.1, +38.1
S210, P1, 22.52: +50.4; +48.4, +44.6, +38.8, +33.0 (soft modes, so its free energy is rough)

Would Na5SbO split into other compounds? At each temperature in K, its lowest polymorph, that polymorph's free energy in meV per atom above the products', so that it splits where this is positive, and the reaction:
0 (static): S1, +15.5; Na5SbO → Na2O + Na3Sb
100: S1, +15.5; Na5SbO → Na2O + Na3Sb
200: S1, +15.6; Na5SbO → Na2O + Na3Sb
300: S1, +15.7; Na5SbO → Na2O + Na3Sb
450: S1, +15.8; Na5SbO → Na2O + Na3Sb
600: S1, +15.9; Na5SbO → Na2O + Na3Sb
750: S1, +16.0; Na5SbO → Na2O + Na3Sb
900: S1, +16.1; Na5SbO → Na2O + Na3Sb

In this potential, at 100, 200, 300, 450, 600, 750 and 900 K Na5SbO is unstable, and would split into Na2O and Na3Sb. The products are the lowest mixture of the competing phases at each temperature, as ordered harmonic solids or ideal gases at 1 bar. There are no liquids, so a temperature at which a gas appears is rough. They form no solid solutions, which flatters a hot crystal. Nothing here says how fast it would split. Among the products at 0 K, Na3Sb came from a known structure with an element swapped.

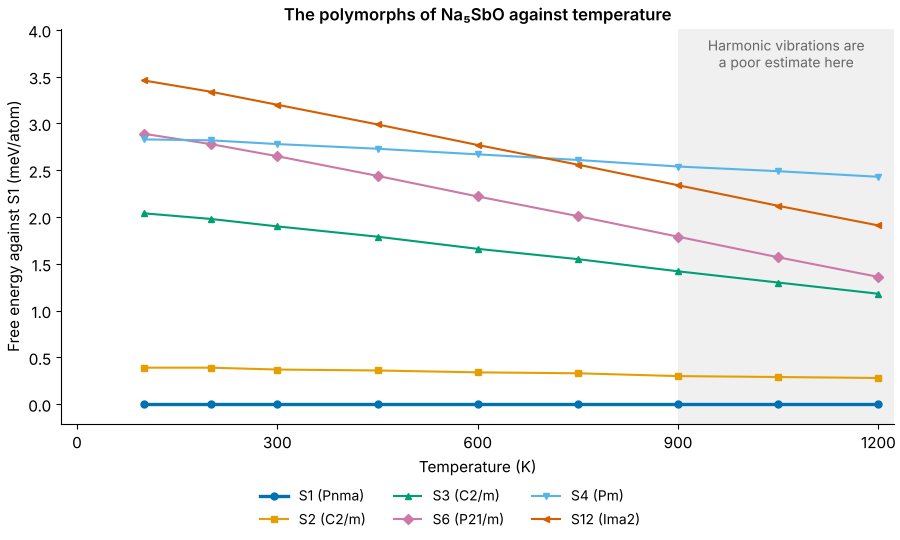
The free energies of the 6 polymorphs that come nearest to the lowest at some temperature up to 900 K, each with harmonic vibrations and any orderings of its own. The lowest is S1 from 100 to 900 K. The next is S2 at 300 K, 0.4 meV/atom higher, and S2 at 900 K, 0.3 meV/atom higher.

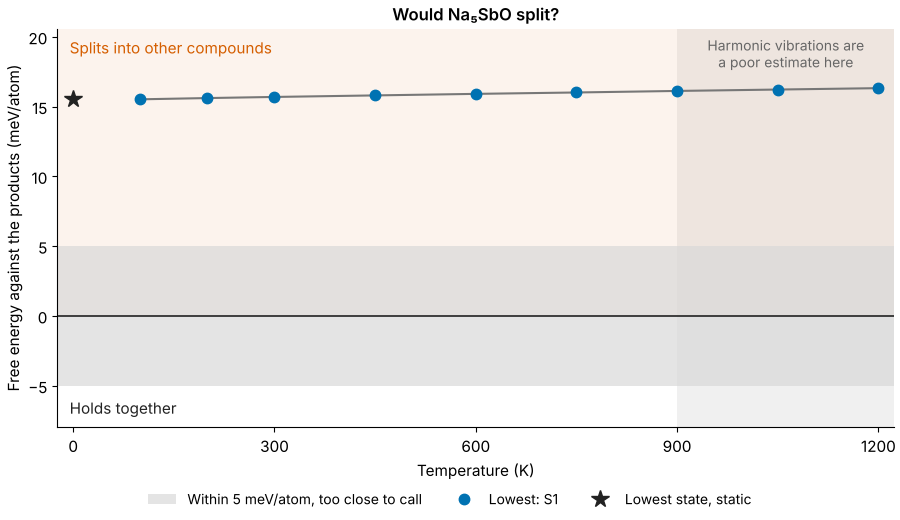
The free energy of the lowest polymorph against the lowest products at each temperature, in the learned potential with harmonic vibrations on both sides. It lies at +15.7 meV/atom at 300 K and +16.1 at 900 K. The products are Na2O and Na3Sb at 300 K, and the same at 900 K. They form no solid solutions, and nothing is allowed to melt.
